# The vibrations of KRbTa3AuO9

The nominal charges in KRbTa3AuO9 are K +1, Rb +1, Ta +5, Au +1 and O -2. These are the harmonic vibrations of its low states, in a learned interatomic potential.

## S1, at 0.0 meV/atom

Harmonic phonons, in a supercell of 60 atoms: the mean frequency is 9.82 THz and the highest 29.50 THz.
This small supercell only interpolates most wave vectors, so imaginary modes in it are weak evidence of instability. They came out at q = (0, 0.5, 0.5), 2.01i THz (its cell is too large to follow); q = (0.5, 0.5, 0.5), 1.67i THz (its cell is too large to follow); q = (0.5, 0, 0.5), 1.58i THz (its cell is too large to follow); q = (0.5, 0, 0), 1.25i THz (its cell is too large to follow).
On the mesh, 1.1% of the modes came out below 0.3i THz. Imaginary modes count as real in what follows.
The zero-point energy is 61.1 meV/atom. The vibrational free energy is 22.1 meV/atom at 300 K and -219.6 at 900 K, with entropies of 2.98 and 5.94 k per atom.

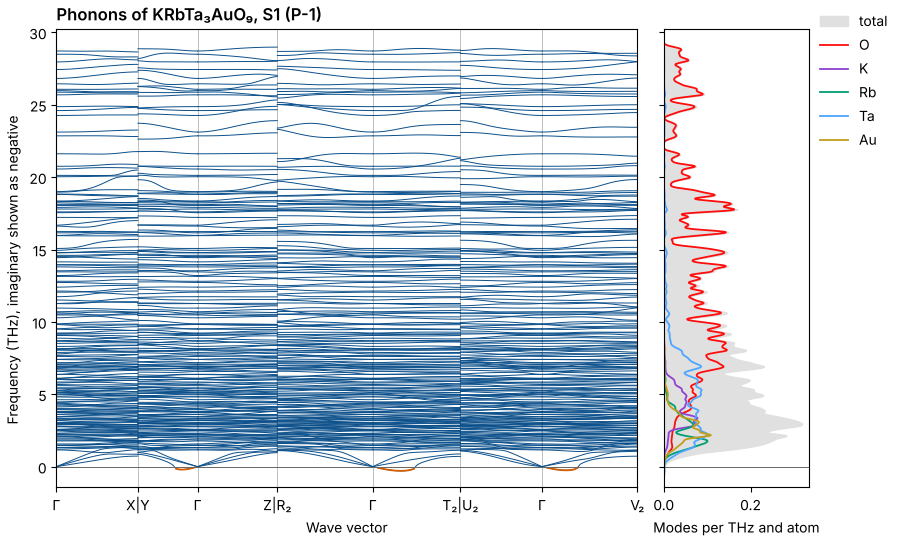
The phonon dispersion of S1, the lowest state, and its density of states by element, from finite displacements in a supercell of 480 atoms in the learned potential, with no splitting of longitudinal and transverse optical modes at Γ. A branch dips to 0.29i THz, but only where it is interpolated: at the wave vectors that the supercell holds, none is imaginary. The search's smaller supercell had given 2.01i THz at q = (0, 0.5, 0.5), which this one doesn't bear out. The top tenth of the frequency range, which ends near 29.1 THz, is 98% O by kinetic energy, and the lowest 15% of the modes are 34% Ta, 27% Rb and 24% Au.

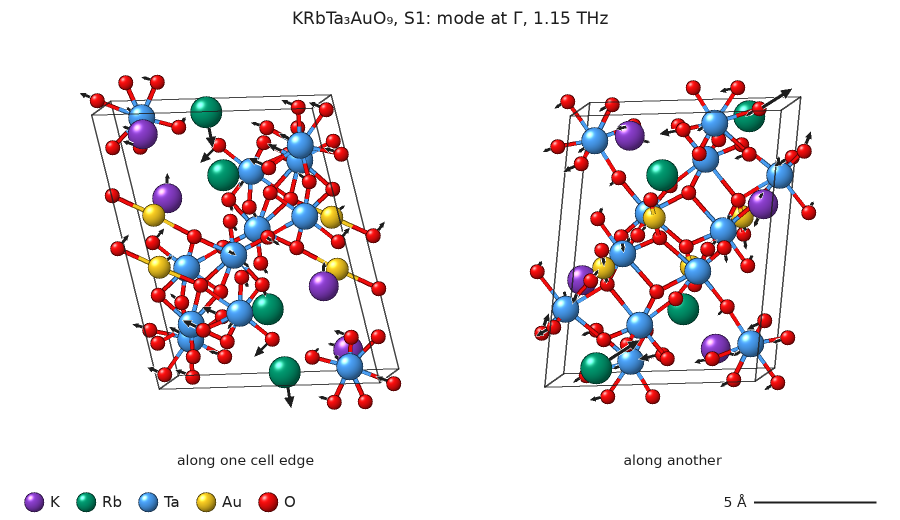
The lowest optical mode at Γ, in S1: 1.15 THz (38 cm⁻¹). By kinetic energy it is 50% Rb, 25% Ta and 14% O. The arrows give the atoms' displacements, much enlarged and seen along two edges of the cell. Those under 15% of the largest are left out.

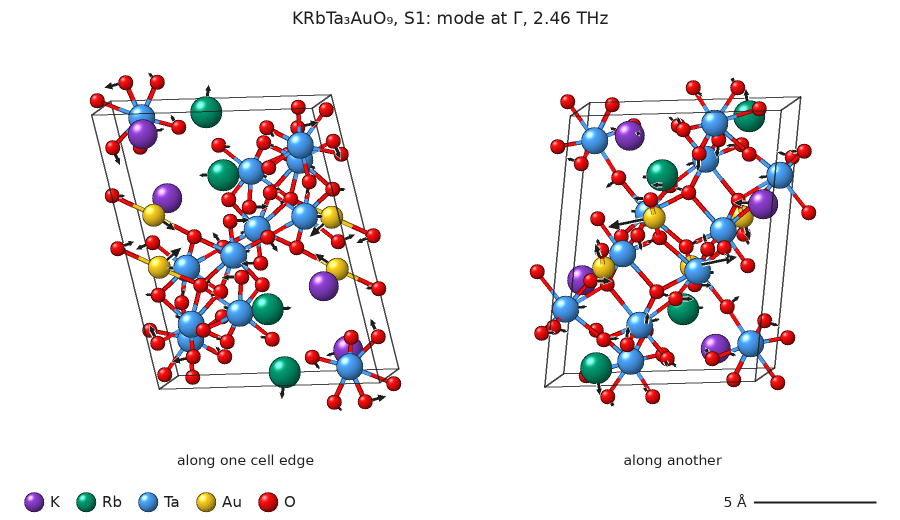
The mode at Γ in which Au carries most of the motion, in S1: 2.46 THz (82 cm⁻¹). By kinetic energy it is 75% Au and 11% Ta. The arrows give the atoms' displacements, much enlarged and seen along two edges of the cell. Those under 15% of the largest are left out.

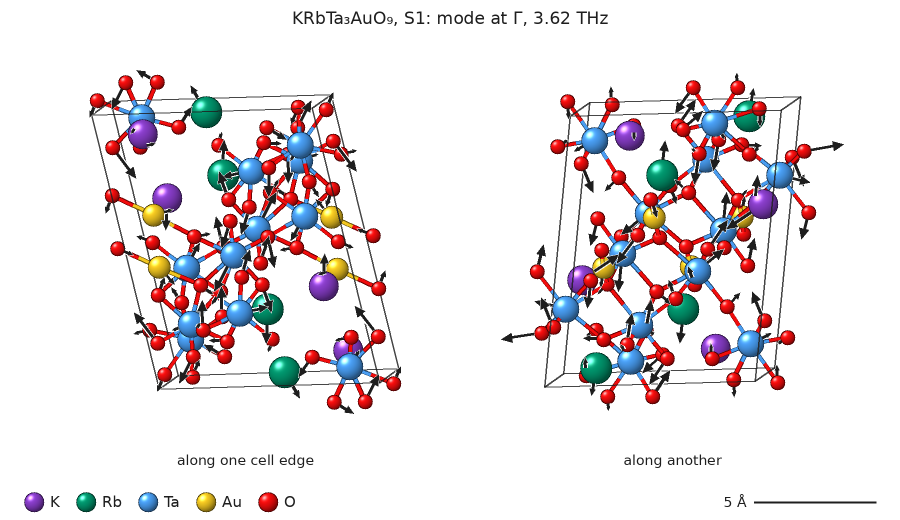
The mode at Γ in which Ta carries most of the motion, in S1: 3.62 THz (121 cm⁻¹). By kinetic energy it is 60% Ta and 19% O. The arrows give the atoms' displacements, much enlarged and seen along two edges of the cell. Those under 15% of the largest are left out.

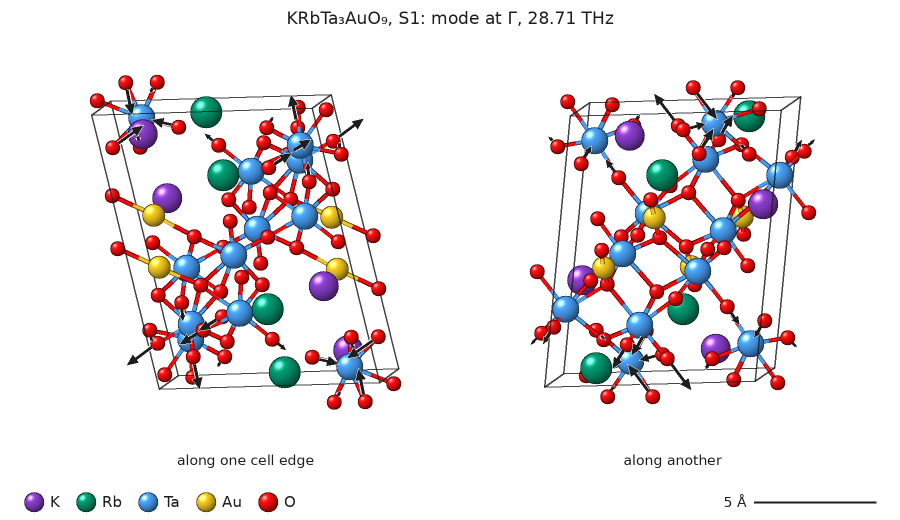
The highest mode at Γ, in S1: 28.71 THz (958 cm⁻¹). By kinetic energy it is 97% O. The arrows give the atoms' displacements, much enlarged and seen along two edges of the cell. Those under 15% of the largest are left out.

## S25, at +3.1 meV/atom

Harmonic phonons, in a supercell of 60 atoms: the mean frequency is 9.90 THz and the highest 29.41 THz.
This small supercell only interpolates most wave vectors, so imaginary modes in it are weak evidence of instability. They came out at q = (0, 0.5, 0.5), 2.60i THz (its cell is too large to follow); q = (0.5, 0, 0.5), 2.45i THz (its cell is too large to follow); q = (0.5, 0.5, 0.5), 2.12i THz (its cell is too large to follow); q = (0.5, 0, 0), 2.11i THz (its cell is too large to follow).
On the mesh, 1.4% of the modes came out below 0.3i THz. Imaginary modes count as real in what follows.
The zero-point energy is 61.7 meV/atom. The vibrational free energy is 23.7 meV/atom at 300 K and -215.4 at 900 K, with entropies of 2.93 and 5.88 k per atom.

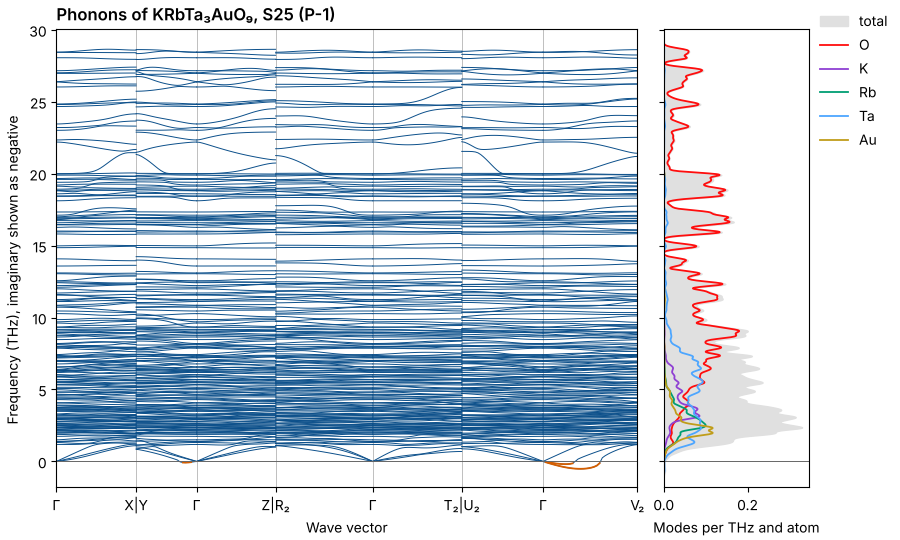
The phonon dispersion of S25, at +3.1 meV/atom, and its density of states by element, from finite displacements in a supercell of 480 atoms in the learned potential, with no splitting of longitudinal and transverse optical modes at Γ. A branch dips to 0.52i THz, but only where it is interpolated: at the wave vectors that the supercell holds, none is imaginary. The search's smaller supercell had given 2.60i THz at q = (0, 0.5, 0.5), which this one doesn't bear out. The top tenth of the frequency range, which ends near 28.9 THz, is 98% O by kinetic energy, and the lowest 15% of the modes are 34% Ta, 29% Au and 23% Rb.

## S31, at +3.5 meV/atom

Harmonic phonons, in a supercell of 60 atoms: the mean frequency is 9.90 THz and the highest 29.46 THz.
This small supercell only interpolates most wave vectors, so imaginary modes in it are weak evidence of instability. They came out at q = (0, 0.5, 0.5), 2.51i THz (its cell is too large to follow); q = (0.5, 0, 0.5), 2.36i THz (its cell is too large to follow); q = (0.5, 0.5, 0.5), 2.17i THz (its cell is too large to follow); q = (0.5, 0, 0), 2.06i THz (its cell is too large to follow).
On the mesh, 1.4% of the modes came out below 0.3i THz. Imaginary modes count as real in what follows.
The zero-point energy is 61.7 meV/atom. The vibrational free energy is 23.7 meV/atom at 300 K and -215.3 at 900 K, with entropies of 2.93 and 5.88 k per atom.

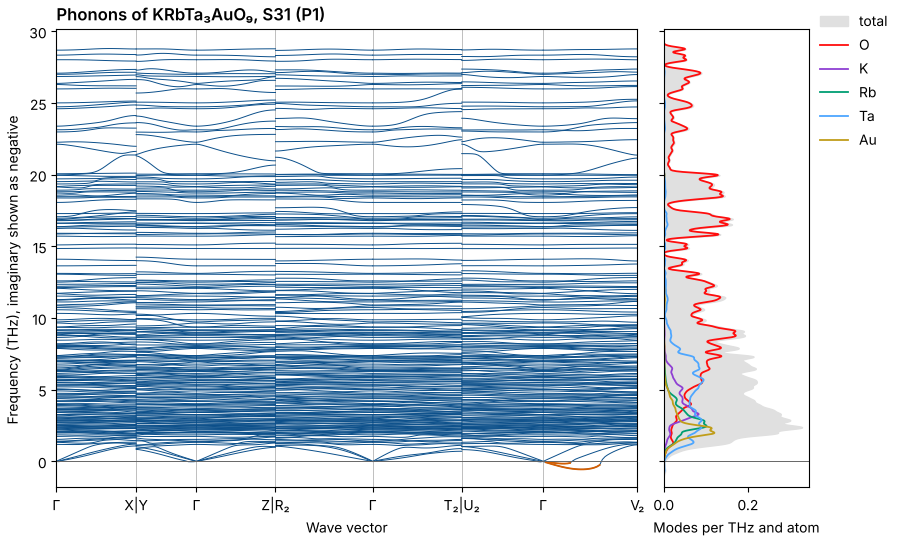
The phonon dispersion of S31, at +3.5 meV/atom, and its density of states by element, from finite displacements in a supercell of 480 atoms in the learned potential, with no splitting of longitudinal and transverse optical modes at Γ. A branch dips to 0.56i THz, but only where it is interpolated: at the wave vectors that the supercell holds, none is imaginary. The search's smaller supercell had given 2.51i THz at q = (0, 0.5, 0.5), which this one doesn't bear out. The top tenth of the frequency range, which ends near 29.0 THz, is 98% O by kinetic energy, and the lowest 15% of the modes are 33% Ta, 29% Au and 22% Rb.
